# Absorption with the atoms in motion: Cs6KTlZn6Au4Cl24, polymorph F1

The nominal charges in Cs6KTlZn6Au4Cl24 are Cs +1, K +1, Tl +1, Zn +2, Au +1 and Cl -1.

## Absorption with the atoms in motion, of Cs6KTlZn6Au4Cl24 in polymorph F1

Structure: F1-1 (P1), 42 atoms; these results are for that ordering alone

Displacing a supercell's atoms lets light drive transitions that the static crystal forbids, by momentum or by symmetry, and it shifts and smears the allowed ones. So the independent-particle spectrum of the main supercell of 84 atoms, from the calculation of the gap against temperature, is compared at rest and as displaced for 300 K. Each is VASP's, in r²SCAN+rVV10 at the held density, on a 2×2×2 mesh of 4 distinct wave vectors, with Gaussians of 0.1 eV. It is used up to 7.35 eV, within which the empty bands cover every transition. The density comes from one wave vector and the mesh need not have the crystal's symmetry, so directions that should be alike can differ a little.

### At rest

The least gap on the mesh is 3.5787 eV. VASP printed these diagonal components:

```
  frequency dependent IMAGINARY DIELECTRIC FUNCTION (independent particle, no local field effects) density-density
     E(ev)      X         Y         Z
    2.500000    0.000000    0.000000    0.000000
    2.600000    0.000000    0.000000    0.000000
    2.700000    0.000000    0.000000    0.000000
    2.800000    0.000000    0.000000    0.000000
    2.900000    0.000000    0.000000    0.000000
    3.000000    0.000000    0.000000    0.000000
    3.100000    0.000000    0.000000    0.000000
    3.200000    0.000000    0.000000    0.000000
    3.300000    0.000025    0.000031    0.000019
    3.400000    0.002677    0.003344    0.002080
    3.500000    0.040795    0.053310    0.032961
    3.600000    0.101473    0.178739    0.101024
    3.700000    0.095608    0.283095    0.150342
    3.800000    0.071428    0.177431    0.100976
    3.900000    0.092198    0.172958    0.101946
    4.000000    0.125827    0.214567    0.107084
    4.100000    0.188917    0.322664    0.111488
    4.200000    0.205038    0.238438    0.087812
    4.300000    0.310796    0.242544    0.118413
    4.400000    0.480675    0.357201    0.166582
    4.500000    0.692464    0.361597    0.190748
    4.600000    0.840133    0.400666    0.205647
    4.700000    0.923360    0.531199    0.288423
    4.800000    0.925766    0.658609    0.513603
    4.900000    1.137440    0.792194    0.820034
    5.000000    1.364907    0.905277    1.089035
    5.100000    1.667374    0.992210    1.333104
    5.200000    1.800590    1.097172    1.393556
    5.300000    1.944500    1.357955    1.369862
    5.400000    2.112008    1.544654    1.555839
    5.500000    2.201917    1.595406    1.831433
    5.600000    2.231937    1.758452    2.176474
    5.700000    2.223266    1.984559    2.340252
    5.800000    1.888720    1.990839    2.207039
    5.900000    1.716320    1.752962    2.156630
    6.000000    1.924324    1.723854    2.211175
    6.100000    2.103350    1.827295    2.259700
    6.200000    2.132969    1.898507    2.470846
    6.300000    2.273208    1.988978    2.672850
    6.400000    2.603458    2.353220    2.782267
    6.500000    2.904904    2.579177    3.019818
    6.600000    3.121747    2.798151    3.247951
    6.700000    3.153674    3.315064    3.621136
    6.800000    3.026974    3.606911    3.647323
    6.900000    3.040490    3.450820    3.466935
    7.000000    2.997462    3.057217    3.322408
    7.100000    2.920494    2.986933    3.332219
    7.200000    2.934715    2.969952    3.312159
    7.300000    2.835188    2.621042    3.080826
```

### At 300 K, pattern 1, forward

The least gap on the mesh is 3.1492 eV. VASP printed these diagonal components:

```
  frequency dependent IMAGINARY DIELECTRIC FUNCTION (independent particle, no local field effects) density-density
     E(ev)      X         Y         Z
    2.500000    0.000000    0.000000    0.000000
    2.600000    0.000000    0.000000    0.000000
    2.700000    0.000000    0.000000    0.000000
    2.800000    0.000000    0.000000    0.000000
    2.900000    0.000121    0.000087    0.000044
    3.000000    0.007810    0.005679    0.002939
    3.100000    0.081057    0.059569    0.032451
    3.200000    0.174043    0.131154    0.076173
    3.300000    0.109773    0.103072    0.047674
    3.400000    0.067734    0.093619    0.036605
    3.500000    0.123283    0.107410    0.058842
    3.600000    0.260657    0.139627    0.054930
    3.700000    0.262866    0.123185    0.055203
    3.800000    0.358326    0.144255    0.071756
    3.900000    0.595411    0.186234    0.102582
    4.000000    0.697044    0.198972    0.144226
    4.100000    0.534930    0.257826    0.180949
    4.200000    0.659716    0.401286    0.218641
    4.300000    0.910685    0.468037    0.292489
    4.400000    1.000155    0.544329    0.337851
    4.500000    1.001516    0.592288    0.406169
    4.600000    1.009604    0.620942    0.592643
    4.700000    1.013476    0.660057    0.793795
    4.800000    1.167091    0.768686    0.908958
    4.900000    1.244640    0.933907    1.103294
    5.000000    1.407893    1.076538    1.308473
    5.100000    1.626314    1.189690    1.427678
    5.200000    1.795374    1.330320    1.487016
    5.300000    1.866974    1.422635    1.551597
    5.400000    1.938865    1.537655    1.762213
    5.500000    1.997208    1.641360    2.045037
    5.600000    1.993025    1.680257    2.171838
    5.700000    2.101254    1.871533    2.333374
    5.800000    2.147058    2.045055    2.514143
    5.900000    2.023787    1.981785    2.449727
    6.000000    2.176908    1.881621    2.606873
    6.100000    2.359714    1.884542    2.845275
    6.200000    2.395468    1.945030    2.840762
    6.300000    2.546904    2.127572    2.941635
    6.400000    2.801634    2.298099    3.014983
    6.500000    2.954621    2.454217    2.885684
    6.600000    2.923801    2.704260    2.902800
    6.700000    2.789505    3.069779    3.110427
    6.800000    2.732286    3.230634    3.237762
    6.900000    2.757219    3.092558    3.314875
    7.000000    2.811361    2.745025    3.228900
    7.100000    2.783269    2.651341    3.087635
    7.200000    2.738558    2.541491    3.029596
    7.300000    2.713341    2.399961    2.980570
```

### At 300 K, pattern 1, reversed

The least gap on the mesh is 3.1574 eV. VASP printed these diagonal components:

```
  frequency dependent IMAGINARY DIELECTRIC FUNCTION (independent particle, no local field effects) density-density
     E(ev)      X         Y         Z
    2.500000    0.000000    0.000000    0.000000
    2.600000    0.000000    0.000000    0.000000
    2.700000    0.000000    0.000000    0.000000
    2.800000    0.000000    0.000000    0.000000
    2.900000    0.000088    0.000076    0.000073
    3.000000    0.006421    0.005628    0.005470
    3.100000    0.071889    0.066954    0.064672
    3.200000    0.148206    0.162259    0.149302
    3.300000    0.072736    0.125694    0.096968
    3.400000    0.026420    0.111006    0.068178
    3.500000    0.035454    0.179030    0.097164
    3.600000    0.039858    0.167977    0.098194
    3.700000    0.054896    0.125203    0.058038
    3.800000    0.145153    0.238106    0.079620
    3.900000    0.240761    0.297183    0.116393
    4.000000    0.316960    0.291736    0.112062
    4.100000    0.404759    0.354942    0.119487
    4.200000    0.467146    0.475474    0.176902
    4.300000    0.424741    0.459552    0.234996
    4.400000    0.395853    0.499932    0.268598
    4.500000    0.469197    0.627647    0.358519
    4.600000    0.594731    0.661468    0.450111
    4.700000    0.760992    0.632790    0.547132
    4.800000    0.860995    0.692458    0.742937
    4.900000    1.027638    0.825180    1.017498
    5.000000    1.155115    1.003615    1.119557
    5.100000    1.380478    1.097376    1.132974
    5.200000    1.749758    1.171965    1.271931
    5.300000    2.005439    1.360960    1.442240
    5.400000    2.159761    1.532497    1.486307
    5.500000    2.256492    1.788999    1.656471
    5.600000    2.085185    1.832790    1.901514
    5.700000    2.015148    1.874487    1.966386
    5.800000    2.231935    1.858968    1.985777
    5.900000    2.312732    1.942058    2.194799
    6.000000    2.344289    1.952062    2.463604
    6.100000    2.619046    2.084806    2.777358
    6.200000    2.761006    2.340698    2.935376
    6.300000    2.734549    2.530805    2.903395
    6.400000    2.787837    2.797659    2.960958
    6.500000    2.919054    2.959331    3.147470
    6.600000    3.014332    3.217749    3.454192
    6.700000    3.129204    3.544728    3.712558
    6.800000    3.174463    3.540491    3.812981
    6.900000    3.119683    3.317778    3.652719
    7.000000    3.112558    3.009856    3.398085
    7.100000    2.857877    2.747169    3.076437
    7.200000    2.671676    2.767095    2.829094
    7.300000    2.725744    2.843163    2.823649
```

### At 300 K, pattern 2, forward

The least gap on the mesh is 3.2365 eV. VASP printed these diagonal components:

```
  frequency dependent IMAGINARY DIELECTRIC FUNCTION (independent particle, no local field effects) density-density
     E(ev)      X         Y         Z
    2.500000    0.000000    0.000000    0.000000
    2.600000    0.000000    0.000000    0.000000
    2.700000    0.000000    0.000000    0.000000
    2.800000    0.000000    0.000000    0.000000
    2.900000    0.000000    0.000000    0.000000
    3.000000    0.000087    0.000134    0.000026
    3.100000    0.004356    0.007272    0.001297
    3.200000    0.031579    0.059348    0.009532
    3.300000    0.042394    0.107501    0.018210
    3.400000    0.064901    0.240598    0.064044
    3.500000    0.076489    0.293502    0.096631
    3.600000    0.073098    0.159346    0.082117
    3.700000    0.171799    0.241803    0.143806
    3.800000    0.215079    0.253138    0.109627
    3.900000    0.381368    0.271988    0.073596
    4.000000    0.439268    0.278831    0.107096
    4.100000    0.408201    0.253236    0.129179
    4.200000    0.679353    0.344456    0.220980
    4.300000    0.906995    0.421026    0.274125
    4.400000    1.028205    0.452921    0.302061
    4.500000    0.880965    0.428974    0.366543
    4.600000    0.757645    0.531838    0.428018
    4.700000    0.920306    0.719063    0.640171
    4.800000    1.145046    0.801064    0.789811
    4.900000    1.303080    0.816086    0.926467
    5.000000    1.387049    0.964334    1.077045
    5.100000    1.569309    1.134037    1.285325
    5.200000    1.699467    1.351596    1.549337
    5.300000    1.693417    1.583388    1.784029
    5.400000    1.754873    1.682348    1.766315
    5.500000    1.775431    1.766449    1.841249
    5.600000    1.757583    1.760304    1.956798
    5.700000    1.783430    1.781018    2.097107
    5.800000    1.824211    1.858258    2.287822
    5.900000    2.043616    1.912005    2.439965
    6.000000    2.224214    2.069386    2.538640
    6.100000    2.344772    2.347433    2.665087
    6.200000    2.542947    2.478217    2.796039
    6.300000    2.714048    2.609246    2.916349
    6.400000    2.917225    2.899280    2.996142
    6.500000    3.226264    3.077777    3.116512
    6.600000    3.529000    3.346291    3.329154
    6.700000    3.080799    3.286830    3.337688
    6.800000    2.781273    3.099441    3.320759
    6.900000    2.679411    3.012619    3.244466
    7.000000    2.600988    3.128151    3.167481
    7.100000    2.595259    2.902116    3.085340
    7.200000    2.634412    2.585873    3.057840
    7.300000    2.660101    2.442429    3.044703
```

### At 300 K, pattern 2, reversed

The least gap on the mesh is 3.0941 eV. VASP printed these diagonal components:

```
  frequency dependent IMAGINARY DIELECTRIC FUNCTION (independent particle, no local field effects) density-density
     E(ev)      X         Y         Z
    2.500000    0.000000    0.000000    0.000000
    2.600000    0.000000    0.000000    0.000000
    2.700000    0.000000    0.000000    0.000000
    2.800000    0.000004    0.000002    0.000002
    2.900000    0.000565    0.000333    0.000347
    3.000000    0.011889    0.007872    0.007676
    3.100000    0.037992    0.030101    0.026264
    3.200000    0.047585    0.029981    0.030946
    3.300000    0.072316    0.028862    0.043960
    3.400000    0.081207    0.025254    0.041823
    3.500000    0.216308    0.067331    0.085953
    3.600000    0.390432    0.149219    0.159008
    3.700000    0.583057    0.141335    0.243625
    3.800000    0.511885    0.148580    0.254950
    3.900000    0.331612    0.201812    0.171622
    4.000000    0.267325    0.283622    0.162533
    4.100000    0.284774    0.300231    0.176783
    4.200000    0.344865    0.387807    0.214289
    4.300000    0.413436    0.453848    0.284012
    4.400000    0.498571    0.532785    0.353104
    4.500000    0.679360    0.685993    0.429389
    4.600000    0.854994    0.738251    0.549565
    4.700000    0.980933    0.740810    0.691226
    4.800000    1.039378    0.763634    0.828171
    4.900000    1.149103    0.837247    0.996741
    5.000000    1.192251    1.037089    1.164754
    5.100000    1.332187    1.205912    1.336396
    5.200000    1.542177    1.266061    1.417599
    5.300000    1.869667    1.277721    1.606185
    5.400000    2.205366    1.424526    1.857351
    5.500000    2.231127    1.555990    1.960863
    5.600000    2.395521    1.684376    2.078083
    5.700000    2.443850    1.736879    2.087310
    5.800000    2.235576    1.778203    2.177630
    5.900000    2.220399    1.901263    2.373219
    6.000000    2.386117    1.995441    2.581069
    6.100000    2.494631    2.066494    2.705708
    6.200000    2.473700    2.234334    2.753726
    6.300000    2.656523    2.434561    2.899525
    6.400000    2.889966    2.690706    3.244242
    6.500000    3.005542    2.949688    3.397890
    6.600000    3.030605    3.094168    3.478760
    6.700000    3.050561    3.140359    3.608141
    6.800000    3.086359    2.846010    3.412451
    6.900000    3.076572    2.646699    3.320480
    7.000000    2.954379    2.458179    3.202189
    7.100000    2.898960    2.362158    3.032678
    7.200000    2.744111    2.414962    2.877898
    7.300000    2.708741    2.548709    2.795797
```

### The onset and the weight

VASP's data file has the same curves more finely. Averaged over the three directions, over steps of 0.02 eV, and over each pair of arrangements, they are:

```
E (eV), at rest, pattern 1, pattern 2
2.88 0.0000 0.0000 0.0001
2.90 0.0000 0.0001 0.0002
2.92 0.0000 0.0002 0.0005
2.94 0.0000 0.0006 0.0009
2.96 0.0000 0.0014 0.0017
2.98 0.0000 0.0029 0.0029
3.00 0.0000 0.0058 0.0046
3.02 0.0000 0.0107 0.0069
3.04 0.0000 0.0185 0.0095
3.06 0.0000 0.0298 0.0124
3.08 0.0000 0.0447 0.0152
3.10 0.0000 0.0629 0.0179
3.12 0.0000 0.0830 0.0204
3.14 0.0000 0.1030 0.0231
3.16 0.0000 0.1205 0.0262
3.18 0.0000 0.1333 0.0302
3.20 0.0000 0.1398 0.0348
3.22 0.0000 0.1392 0.0399
3.24 0.0000 0.1324 0.0445
3.26 0.0000 0.1208 0.0482
3.28 0.0000 0.1068 0.0506
3.30 0.0000 0.0928 0.0522
3.32 0.0001 0.0807 0.0541
3.34 0.0002 0.0720 0.0577
3.36 0.0005 0.0670 0.0642
3.38 0.0013 0.0657 0.0739
3.40 0.0028 0.0674 0.0864
3.42 0.0056 0.0715 0.1002
3.44 0.0104 0.0772 0.1137
3.46 0.0179 0.0842 0.1250
3.48 0.0286 0.0920 0.1335
3.50 0.0425 0.1002 0.1393
3.52 0.0591 0.1084 0.1432
3.54 0.0771 0.1158 0.1467
3.56 0.0950 0.1218 0.1515
3.58 0.1118 0.1256 0.1587
3.60 0.1270 0.1267 0.1691
3.62 0.1408 0.1251 0.1829
3.64 0.1534 0.1215 0.1998
3.66 0.1644 0.1172 0.2186
3.68 0.1726 0.1139 0.2375
3.70 0.1759 0.1135 0.2539
3.72 0.1730 0.1172 0.2655
3.74 0.1635 0.1257 0.2704
3.76 0.1489 0.1385 0.2682
3.78 0.1321 0.1547 0.2602
3.80 0.1169 0.1729 0.2489
3.82 0.1065 0.1916 0.2378
3.84 0.1026 0.2098 0.2301
3.86 0.1054 0.2268 0.2277
3.88 0.1129 0.2424 0.2310
3.90 0.1223 0.2563 0.2388
3.92 0.1309 0.2686 0.2484
3.94 0.1371 0.2787 0.2567
3.96 0.1410 0.2864 0.2613
3.98 0.1443 0.2913 0.2609
4.00 0.1494 0.2934 0.2563
4.02 0.1581 0.2936 0.2498
4.04 0.1707 0.2935 0.2445
4.06 0.1852 0.2950 0.2433
4.08 0.1985 0.2998 0.2480
4.10 0.2073 0.3091 0.2591
4.12 0.2094 0.3229 0.2757
4.14 0.2049 0.3404 0.2963
4.16 0.1957 0.3601 0.3190
4.18 0.1854 0.3804 0.3424
4.20 0.1774 0.3997 0.3652
4.22 0.1747 0.4172 0.3869
4.24 0.1785 0.4323 0.4070
4.26 0.1888 0.4450 0.4256
4.28 0.2045 0.4557 0.4428
4.30 0.2240 0.4650 0.4588
4.32 0.2457 0.4734 0.4740
4.34 0.2682 0.4814 0.4884
4.36 0.2908 0.4895 0.5022
4.38 0.3131 0.4982 0.5154
4.40 0.3348 0.5079 0.5279
4.42 0.3553 0.5189 0.5398
4.44 0.3740 0.5314 0.5509
4.46 0.3903 0.5452 0.5610
4.48 0.4038 0.5602 0.5701
4.50 0.4148 0.5759 0.5785
4.52 0.4246 0.5920 0.5869
4.54 0.4349 0.6082 0.5964
4.56 0.4474 0.6241 0.6083
4.58 0.4632 0.6397 0.6239
4.60 0.4823 0.6549 0.6436
4.62 0.5035 0.6699 0.6676
4.64 0.5250 0.6850 0.6948
4.66 0.5454 0.7006 0.7240
4.68 0.5639 0.7171 0.7535
4.70 0.5810 0.7348 0.7819
4.72 0.5980 0.7543 0.8081
4.74 0.6168 0.7758 0.8319
4.76 0.6393 0.8000 0.8535
4.78 0.6667 0.8270 0.8741
4.80 0.6997 0.8570 0.8946
4.82 0.7379 0.8895 0.9156
4.84 0.7803 0.9236 0.9374
4.86 0.8255 0.9583 0.9597
4.88 0.8714 0.9924 0.9822
4.90 0.9164 1.0253 1.0048
4.92 0.9594 1.0570 1.0278
4.94 1.0002 1.0879 1.0519
4.96 1.0396 1.1185 1.0779
4.98 1.0790 1.1487 1.1063
5.00 1.1199 1.1785 1.1372
5.02 1.1632 1.2070 1.1705
5.04 1.2083 1.2339 1.2053
5.06 1.2531 1.2592 1.2407
5.08 1.2948 1.2839 1.2760
5.10 1.3304 1.3092 1.3105
5.12 1.3586 1.3363 1.3438
5.14 1.3800 1.3660 1.3761
5.16 1.3970 1.3983 1.4077
5.18 1.4130 1.4327 1.4392
5.20 1.4307 1.4677 1.4711
5.22 1.4514 1.5018 1.5037
5.24 1.4752 1.5335 1.5369
5.26 1.5012 1.5618 1.5703
5.28 1.5286 1.5865 1.6033
5.30 1.5576 1.6082 1.6357
5.32 1.5889 1.6286 1.6673
5.34 1.6232 1.6500 1.6982
5.36 1.6606 1.6743 1.7281
5.38 1.6995 1.7031 1.7562
5.40 1.7373 1.7364 1.7816
5.42 1.7714 1.7729 1.8029
5.44 1.8008 1.8099 1.8199
5.46 1.8264 1.8445 1.8331
5.48 1.8507 1.8741 1.8442
5.50 1.8765 1.8972 1.8553
5.52 1.9059 1.9136 1.8682
5.54 1.9394 1.9245 1.8838
5.56 1.9765 1.9317 1.9016
5.58 2.0157 1.9376 1.9205
5.60 2.0556 1.9443 1.9386
5.62 2.0942 1.9536 1.9544
5.64 2.1293 1.9667 1.9671
5.66 2.1578 1.9836 1.9764
5.68 2.1762 2.0041 1.9831
5.70 2.1818 2.0271 1.9882
5.72 2.1729 2.0512 1.9929
5.74 2.1501 2.0750 1.9983
5.76 2.1160 2.0969 2.0052
5.78 2.0742 2.1156 2.0146
5.80 2.0289 2.1302 2.0272
5.82 1.9842 2.1402 2.0438
5.84 1.9436 2.1458 2.0647
5.86 1.9105 2.1482 2.0897
5.88 1.8874 2.1492 2.1180
5.90 1.8761 2.1510 2.1485
5.92 1.8767 2.1559 2.1799
5.94 1.8877 2.1661 2.2112
5.96 1.9063 2.1829 2.2416
5.98 1.9290 2.2070 2.2708
6.00 1.9531 2.2379 2.2991
6.02 1.9769 2.2742 2.3269
6.04 1.9997 2.3138 2.3547
6.06 2.0217 2.3541 2.3826
6.08 2.0429 2.3929 2.4103
6.10 2.0634 2.4281 2.4373
6.12 2.0834 2.4585 2.4626
6.14 2.1032 2.4837 2.4858
6.16 2.1234 2.5043 2.5070
6.18 2.1447 2.5213 2.5268
6.20 2.1675 2.5364 2.5466
6.22 2.1920 2.5512 2.5682
6.24 2.2181 2.5672 2.5937
6.26 2.2461 2.5854 2.6246
6.28 2.2769 2.6066 2.6619
6.30 2.3121 2.6310 2.7053
6.32 2.3533 2.6583 2.7534
6.34 2.4018 2.6877 2.8033
6.36 2.4571 2.7182 2.8523
6.38 2.5174 2.7483 2.8980
6.40 2.5795 2.7767 2.9394
6.42 2.6400 2.8025 2.9770
6.44 2.6961 2.8254 3.0130
6.46 2.7467 2.8462 3.0495
6.48 2.7923 2.8661 3.0881
6.50 2.8346 2.8869 3.1290
6.52 2.8755 2.9100 3.1710
6.54 2.9169 2.9364 3.2119
6.56 2.9601 2.9665 3.2487
6.58 3.0062 3.0000 3.2791
6.60 3.0563 3.0363 3.3007
6.62 3.1115 3.0746 3.3120
6.64 3.1724 3.1139 3.3120
6.66 3.2375 3.1532 3.3009
6.68 3.3029 3.1912 3.2796
6.70 3.3625 3.2257 3.2504
6.72 3.4096 3.2546 3.2164
6.74 3.4392 3.2759 3.1810
6.76 3.4498 3.2883 3.1473
6.78 3.4439 3.2918 3.1171
6.80 3.4268 3.2878 3.0913
6.82 3.4047 3.2779 3.0693
6.84 3.3825 3.2643 3.0500
6.86 3.3619 3.2481 3.0320
6.88 3.3418 3.2298 3.0143
6.90 3.3190 3.2090 2.9967
6.92 3.2906 3.1850 2.9795
6.94 3.2548 3.1573 2.9631
6.96 3.2128 3.1254 2.9478
6.98 3.1682 3.0896 2.9332
7.00 3.1262 3.0509 2.9185
7.02 3.0924 3.0105 2.9023
7.04 3.0709 2.9705 2.8836
7.06 3.0631 2.9326 2.8621
7.08 3.0676 2.8981 2.8380
7.10 3.0800 2.8675 2.8128
7.12 3.0945 2.8406 2.7881
7.14 3.1049 2.8167 2.7655
7.16 3.1062 2.7957 2.7463
7.18 3.0953 2.7776 2.7309
7.20 3.0716 2.7632 2.7194
7.22 3.0362 2.7532 2.7115
7.24 2.9924 2.7477 2.7065
7.26 2.9437 2.7461 2.7036
7.28 2.8939 2.7467 2.7018
7.30 2.8459 2.7476 2.7000
7.32 2.8017 2.7471 2.6972
```

Each is summed from zero, a row standing for 0.01 eV on either side, and the table gives the photon energy by which the area reaches each value. Areas are used since the mesh leaves spikes in the curve itself.

| Area under ε₂ from zero (eV) | Reached at rest by (eV) | At 300 K, pattern 1 (eV) | At 300 K, pattern 2 (eV) | Shift (meV) |
| --- | --- | --- | --- | --- |
| 0.01 | 3.597 | 3.172 | 3.331 | −345 ± 79 |
| 0.03 | 3.723 | 3.349 | 3.525 | −286 ± 88 |
| 0.1 | 4.180 | 3.898 | 3.847 | −307 ± 26 |
| 0.3 | 4.723 | 4.428 | 4.429 | −294 ± 1 |
| 1 | 5.336 | 5.188 | 5.187 | −149 ± 1 |
| 3 | 6.330 | 6.187 | 6.188 | −143 ± 1 |

The area in each window, in eV, shows how the motion changes the absorption there.

| Window (eV) | At rest | At 300 K |
| --- | --- | --- |
| 2.5 to 3.0 | 0.0000 | 0.0002 ± 0.0001 |
| 3.0 to 3.5 | 0.0018 | 0.0338 ± 0.0076 |
| 3.5 to 4.0 | 0.0642 | 0.0991 ± 0.0122 |
| 4.0 to 4.5 | 0.1224 | 0.2066 ± 0.0044 |
| 4.5 to 5.0 | 0.3434 | 0.4158 ± 0.0015 |
| 5.0 to 5.5 | 0.7560 | 0.7684 ± 0.0020 |
| 5.5 to 6.0 | 1.0058 | 1.0244 ± 0.0070 |
| 6.0 to 6.5 | 1.1510 | 1.3138 ± 0.0198 |
| 6.5 to 7.0 | 1.6178 | 1.5719 ± 0.0033 |

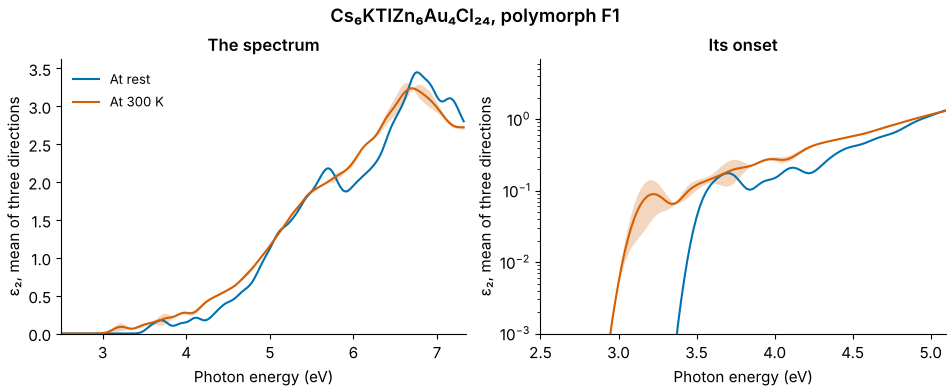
The imaginary part of the permittivity in a supercell of 84 atoms, at rest and displaced as at 300 K, on a linear and a logarithmic scale. The shading spans the two pairs of arrangements. Both curves have the same Gaussian smearing of 0.1 eV.

### Limits

The mesh's least gap at rest is 3.58 eV, against 3.54 eV at the wave vectors where the gap's shift is followed. A mesh this coarse can leave false peaks in either curve, and no finer one was tried.

The smallest areas can follow the smearing's tail and each arrangement's outermost levels, whose least gaps on the mesh are 3.15, 3.16, 3.24 and 3.09 eV. Those depend on the supercell's size, so these shifts aren't the gap's.

Electrons and holes don't interact, the gap is that of r²SCAN+rVV10, and spin–orbit coupling, thermal expansion and polar waves longer than the supercell are left out.

The bars are half the difference between two pairs of arrangements, and at least one in the last digit. They cover sampling alone, and two pairs can agree by chance.

The displacements are those of PET-MAD's harmonic phonons, and DFT's restoring work on them is 1.17 times the harmonic one.

### Wall time and hardware

VASP, r²SCAN+rVV10, self-consistent density and optical spectrum of a supercell of 84 atoms: a median of 51 min of wall time each (24 to 58 over 5 runs, to the nearest minute), on 60 virtual x86-64 CPUs of shared hosts, with one rank on each or on every other one
